# Infrared spectrum and reflectivity: CoSn4S2N2O12, polymorph S6

The nominal charges in CoSn4S2N2O12 are Co +2, Sn +4, S +6, N -3 and O -2.

## The lines

A vibration absorbs infrared light if it moves charge. Its dipole p is the sum over the atoms of the Born charge times the mass-weighted eigenvector over the root of the mass. The modes are from r²SCAN+rVV10 with a Hubbard U of 4.58 eV on Co and the Born charges from HSE06, both in our DFT code. A line's strength, averaged over directions, is 974.88 |p|² in km/mol of cells, with p in e/√amu. For the strongest, at 465 cm⁻¹ (A″), that is 974.88 × 2.74144 = 2672.6 km/mol, or 1336.3 for each of the cell's 2 formula units.

The log of the vibrations tells of the spins and the U.

| cm⁻¹ | µm | Symmetry | Strength (km/mol per formula unit) | Share of all (%) | Share along x, y, z (%) | Kinetic energy and motion |
| --- | --- | --- | --- | --- | --- | --- |
| 33.2 | 301.2 | A″ (∥ b) | 0.470 | 0.0 | 0 100 0 | N 91%; shifts N₂ groups |
| 36.4 | 274.5 | A′ (⊥ b) | 0.142 | 0.0 | 86 0 14 | N 88%; shifts N₂ groups |
| 43.3 | 231.0 | A″ (∥ b) | 0.482 | 0.0 | 0 100 0 | O 35%, N 25%, S 17% |
| 46.6 | 214.6 | A′ (⊥ b) | 3.99 | 0.0 | 0 0 100 | O 31%, N 24%, S 21% |
| 51.1 | 195.8 | A″ (∥ b) | 0.232 | 0.0 | 0 100 0 | N 43%, O 24%, Sn 15% |
| 51.3 | 194.9 | A′ (⊥ b) | 3.64 | 0.0 | 29 0 71 | N 30%, O 28%, S 19% |
| 59.6 | 167.7 | A″ (∥ b) | 0.272 | 0.0 | 0 100 0 | N 76% |
| 60.1 | 166.4 | A′ (⊥ b) | 1.61 | 0.0 | 26 0 74 | N 48%, O 25%, S 19% |
| 69.1 | 144.7 | A″ (∥ b) | 2.55 | 0.0 | 0 100 0 | O 49%, N 33% |
| 69.8 | 143.3 | A′ (⊥ b) | 0.221 | 0.0 | 98 0 2 | N 35%, O 28%, S 28% |
| 71.6 | 139.6 | A″ (∥ b) | 2.65 | 0.0 | 0 100 0 | N 62%, O 18%; turns N₂ groups |
| 75.3 | 132.9 | A′ (⊥ b) | 1.63 | 0.0 | 7 0 93 | O 33%, Sn 25%, S 17% |
| 78.1 | 128.1 | A″ (∥ b) | 0.0278 | 0.0 | 0 100 0 | N 47%, Sn 18%, Co 16% |
| 82.6 | 121.1 | A′ (⊥ b) | 0.0069 | 0.0 | 100 0 0 | N 74%; shifts N₂ groups |
| 84.3 | 118.7 | A″ (∥ b) | 1.66 | 0.0 | 0 100 0 | O 28%, N 27%, Sn 22% |
| 90.5 | 110.6 | A″ (∥ b) | 0.553 | 0.0 | 0 100 0 | O 36%, Co 28%, N 21% |
| 95.0 | 105.2 | A′ (⊥ b) | 3.85 | 0.0 | 0 0 100 | N 50%, Sn 24% |
| 100.8 | 99.2 | A′ (⊥ b) | 10.4 | 0.1 | 1 0 99 | O 43%, Sn 31% |
| 102.3 | 97.7 | A″ (∥ b) | 0.0237 | 0.0 | 0 100 0 | N 56%, O 17%, Sn 15% |
| 107.9 | 92.7 | A′ (⊥ b) | 5.02 | 0.0 | 30 0 70 | Sn 42%, N 39% |
| 113.9 | 87.8 | A″ (∥ b) | 2.89 | 0.0 | 0 100 0 | Sn 71%, O 17% |
| 114.6 | 87.3 | A″ (∥ b) | 0.113 | 0.0 | 0 100 0 | Sn 68%, O 23% |
| 120.9 | 82.7 | A′ (⊥ b) | 2.19 | 0.0 | 29 0 71 | N 56%, Sn 22% |
| 123.5 | 81.0 | A′ (⊥ b) | 5.62 | 0.1 | 18 0 82 | Sn 51%, N 24% |
| 127.3 | 78.5 | A″ (∥ b) | 0.0809 | 0.0 | 0 100 0 | Sn 85% |
| 127.8 | 78.2 | A′ (⊥ b) | 4.37 | 0.0 | 3 0 97 | O 88% |
| 130.1 | 76.9 | A′ (⊥ b) | 3.51 | 0.0 | 39 0 61 | Sn 87% |
| 134.9 | 74.1 | A″ (∥ b) | 3.95 | 0.0 | 0 100 0 | Sn 73%, O 17% |
| 135.6 | 73.8 | A′ (⊥ b) | 0.349 | 0.0 | 17 0 83 | Sn 78% |
| 142.3 | 70.3 | A″ (∥ b) | 1.96 | 0.0 | 0 100 0 | Sn 87% |
| 146.8 | 68.1 | A′ (⊥ b) | 5.42 | 0.0 | 96 0 4 | O 47%, Sn 44% |
| 156.9 | 63.8 | A″ (∥ b) | 3.23 | 0.0 | 0 100 0 | O 60%, Sn 32% |
| 158.7 | 63.0 | A″ (∥ b) | 28.8 | 0.3 | 0 100 0 | Co 40%, O 36% |
| 163.5 | 61.2 | A′ (⊥ b) | 5.36 | 0.0 | 67 0 33 | Co 39%, S 26%, Sn 24% |
| 164.7 | 60.7 | A″ (∥ b) | 0.604 | 0.0 | 0 100 0 | Sn 39%, O 27%, Co 25% |
| 169.0 | 59.2 | A″ (∥ b) | 10.4 | 0.1 | 0 100 0 | O 47%, Co 23%, Sn 20% |
| 170.8 | 58.6 | A′ (⊥ b) | 2.01 | 0.0 | 77 0 23 | Sn 65%, O 17% |
| 176.4 | 56.7 | A′ (⊥ b) | 13.2 | 0.1 | 67 0 33 | Sn 54%, O 31% |
| 179.0 | 55.9 | A″ (∥ b) | 6.60 | 0.1 | 0 100 0 | Sn 58%, Co 27% |
| 187.7 | 53.3 | A′ (⊥ b) | 152 | 1.4 | 8 0 92 | O 59%, S 26%; turns SO₂ groups |
| 198.8 | 50.3 | A′ (⊥ b) | 42.3 | 0.4 | 94 0 6 | O 46%, Sn 41% |
| 217.0 | 46.1 | A′ (⊥ b) | 136 | 1.2 | 82 0 18 | O 70%, Sn 20% |
| 219.9 | 45.5 | A′ (⊥ b) | 11.5 | 0.1 | 78 0 22 | Sn 46%, O 38% |
| 233.1 | 42.9 | A″ (∥ b) | 4.58 | 0.0 | 0 100 0 | O 82%; turns SO₄ groups |
| 238.9 | 41.9 | A′ (⊥ b) | 102 | 0.9 | 100 0 0 | O 62%, Sn 26% |
| 242.7 | 41.2 | A′ (⊥ b) | 433 | 3.9 | 100 0 0 | O 56%, Sn 39% |
| 247.8 | 40.4 | A′ (⊥ b) | 30.9 | 0.3 | 96 0 4 | O 54%, Sn 40% |
| 249.4 | 40.1 | A″ (∥ b) | 1.44 | 0.0 | 0 100 0 | O 94% |
| 249.6 | 40.1 | A′ (⊥ b) | 17.7 | 0.2 | 97 0 3 | O 55%, Co 33% |
| 251.3 | 39.8 | A′ (⊥ b) | 326 | 2.9 | 98 0 2 | Sn 47%, O 46% |
| 253.9 | 39.4 | A″ (∥ b) | 23.1 | 0.2 | 0 100 0 | O 88% |
| 257.7 | 38.8 | A″ (∥ b) | 1.67 | 0.0 | 0 100 0 | O 72%, Sn 21% |
| 260.7 | 38.4 | A′ (⊥ b) | 0.650 | 0.0 | 25 0 75 | O 93% |
| 262.6 | 38.1 | A″ (∥ b) | 11.3 | 0.1 | 0 100 0 | O 94% |
| 266.3 | 37.6 | A″ (∥ b) | 0.489 | 0.0 | 0 100 0 | O 90% |
| 266.4 | 37.5 | A′ (⊥ b) | 126 | 1.1 | 99 0 1 | Sn 47%, O 44% |
| 268.1 | 37.3 | A′ (⊥ b) | 51.3 | 0.5 | 100 0 0 | O 70%, Sn 19% |
| 272.5 | 36.7 | A′ (⊥ b) | 4.37 | 0.0 | 89 0 11 | O 75% |
| 272.9 | 36.6 | A″ (∥ b) | 8.70 | 0.1 | 0 100 0 | O 71% |
| 275.4 | 36.3 | A′ (⊥ b) | 32.1 | 0.3 | 95 0 5 | O 38%, S 32%, Sn 18% |
| 300.8 | 33.2 | A′ (⊥ b) | 10.7 | 0.1 | 14 0 86 | O 57%, Sn 26%, S 16% |
| 303.0 | 33.0 | A′ (⊥ b) | 0.594 | 0.0 | 98 0 2 | S 39%, O 26%, Co 19% |
| 313.7 | 31.9 | A″ (∥ b) | 1.68 | 0.0 | 0 100 0 | Sn 83%, O 15% |
| 317.6 | 31.5 | A′ (⊥ b) | 101 | 0.9 | 7 0 93 | Sn 52%, O 33% |
| 318.7 | 31.4 | A′ (⊥ b) | 115 | 1.0 | 77 0 23 | Sn 47%, O 41% |
| 330.4 | 30.3 | A′ (⊥ b) | 66.7 | 0.6 | 84 0 16 | Sn 71%, O 22% |
| 333.1 | 30.0 | A″ (∥ b) | 7.25 | 0.1 | 0 100 0 | Sn 63%, O 29% |
| 341.3 | 29.3 | A′ (⊥ b) | 109 | 1.0 | 18 0 82 | O 76%, Sn 19% |
| 355.9 | 28.1 | A′ (⊥ b) | 17.5 | 0.2 | 90 0 10 | O 88% |
| 357.0 | 28.0 | A″ (∥ b) | 0.227 | 0.0 | 0 100 0 | O 88%; turns SO₃ groups |
| 367.4 | 27.2 | A′ (⊥ b) | 56.7 | 0.5 | 100 0 0 | O 86% |
| 380.3 | 26.3 | A′ (⊥ b) | 24.5 | 0.2 | 100 0 0 | S 48%, Co 27%, O 22% |
| 401.9 | 24.9 | A″ (∥ b) | 183 | 1.6 | 0 100 0 | S 62%, Co 22% |
| 421.1 | 23.7 | A″ (∥ b) | 404 | 3.6 | 0 100 0 | O 92%; stretches Sn–O |
| 451.4 | 22.2 | A″ (∥ b) | 468 | 4.2 | 0 100 0 | O 91%; stretches Sn–O |
| 459.7 | 21.8 | A″ (∥ b) | 11.6 | 0.1 | 0 100 0 | O 97%; stretches Sn–O |
| 464.6 | 21.5 | A′ (⊥ b) | 6.47 | 0.1 | 17 0 83 | O 78%, S 21%; bends SO₃ groups |
| 465.1 | 21.5 | A″ (∥ b) | 1336 | 12.0 | 0 100 0 | O 85%; stretches Sn–O |
| 480.8 | 20.8 | A″ (∥ b) | 21.4 | 0.2 | 0 100 0 | O 93%; bends SO₄ groups |
| 488.8 | 20.5 | A″ (∥ b) | 371 | 3.3 | 0 100 0 | O 93%; stretches Sn–O |
| 498.6 | 20.1 | A′ (⊥ b) | 36.4 | 0.3 | 93 0 7 | O 88%; stretches Sn–O |
| 501.2 | 20.0 | A′ (⊥ b) | 0.764 | 0.0 | 50 0 50 | O 98%; bends SO₄ groups |
| 506.7 | 19.7 | A″ (∥ b) | 100 | 0.9 | 0 100 0 | O 95%; stretches Sn–O |
| 516.6 | 19.4 | A″ (∥ b) | 8.71 | 0.1 | 0 100 0 | O 94%; stretches Sn–O |
| 520.0 | 19.2 | A′ (⊥ b) | 18.2 | 0.2 | 13 0 87 | O 75%, S 25%; bends SO₂ groups |
| 522.3 | 19.1 | A′ (⊥ b) | 104 | 0.9 | 83 0 17 | O 89%; stretches Sn–O |
| 529.4 | 18.9 | A″ (∥ b) | 16.0 | 0.1 | 0 100 0 | O 92%; stretches Sn–O |
| 530.7 | 18.8 | A′ (⊥ b) | 83.5 | 0.7 | 29 0 71 | O 90%; stretches Sn–O |
| 548.4 | 18.2 | A″ (∥ b) | 107 | 1.0 | 0 100 0 | O 93%; stretches Sn–O |
| 555.9 | 18.0 | A′ (⊥ b) | 12.5 | 0.1 | 86 0 14 | O 96%; stretches Sn–O |
| 559.3 | 17.9 | A″ (∥ b) | 10.3 | 0.1 | 0 100 0 | O 94%; stretches Sn–O |
| 560.8 | 17.8 | A′ (⊥ b) | 252 | 2.3 | 89 0 11 | O 76%, S 22%; bends SO₃ groups |
| 564.6 | 17.7 | A″ (∥ b) | 0.0002 | 0.0 | 0 100 0 | O 95%; stretches Sn–O |
| 580.9 | 17.2 | A′ (⊥ b) | 313 | 2.8 | 24 0 76 | O 86%; stretches Sn–O |
| 582.8 | 17.2 | A′ (⊥ b) | 18.0 | 0.2 | 1 0 99 | O 96%; bends SO₄ groups |
| 588.3 | 17.0 | A′ (⊥ b) | 30.8 | 0.3 | 11 0 89 | O 77%, S 22%; bends SO₄ groups |
| 592.0 | 16.9 | A″ (∥ b) | 86.9 | 0.8 | 0 100 0 | O 93%; stretches Sn–O |
| 593.7 | 16.8 | A′ (⊥ b) | 730 | 6.5 | 97 0 3 | O 86%; stretches Sn–O |
| 611.0 | 16.4 | A′ (⊥ b) | 338 | 3.0 | 99 0 1 | O 96%; stretches Sn–O |
| 611.7 | 16.3 | A′ (⊥ b) | 361 | 3.2 | 32 0 68 | O 89%; stretches Sn–O |
| 615.7 | 16.2 | A″ (∥ b) | 41.4 | 0.4 | 0 100 0 | O 77%, S 20%; bends SO₄ groups |
| 619.2 | 16.1 | A″ (∥ b) | 125 | 1.1 | 0 100 0 | O 95%; stretches Sn–O |
| 620.8 | 16.1 | A′ (⊥ b) | 35.5 | 0.3 | 10 0 90 | O 97%; stretches Sn–O |
| 639.8 | 15.6 | A′ (⊥ b) | 287 | 2.6 | 99 0 1 | O 96%; stretches Sn–O |
| 641.4 | 15.6 | A″ (∥ b) | 23.2 | 0.2 | 0 100 0 | O 99%; stretches Sn–O |
| 675.4 | 14.8 | A′ (⊥ b) | 737 | 6.6 | 30 0 70 | O 89%; stretches Sn–O |
| 693.8 | 14.4 | A′ (⊥ b) | 19.1 | 0.2 | 10 0 90 | O 91%; stretches Sn–O |
| 704.1 | 14.2 | A′ (⊥ b) | 201 | 1.8 | 5 0 95 | O 68%, S 29% |
| 704.8 | 14.2 | A″ (∥ b) | 15.2 | 0.1 | 0 100 0 | O 95%; stretches Sn–O |
| 709.6 | 14.1 | A′ (⊥ b) | 1.04 | 0.0 | 11 0 89 | O 97%; stretches Sn–O |
| 714.1 | 14.0 | A″ (∥ b) | 0.0271 | 0.0 | 0 100 0 | O 97%; stretches Sn–O |
| 744.9 | 13.4 | A′ (⊥ b) | 188 | 1.7 | 36 0 64 | O 87%; stretches Sn–O |
| 768.0 | 13.0 | A′ (⊥ b) | 8.44 | 0.1 | 27 0 73 | O 96%; stretches Sn–O |
| 776.3 | 12.9 | A′ (⊥ b) | 9.16 | 0.1 | 99 0 1 | O 98%; stretches Sn–O |
| 968.3 | 10.3 | A″ (∥ b) | 485 | 4.3 | 0 100 0 | O 59%, S 41%; stretches S–O out of phase |
| 985.6 | 10.1 | A′ (⊥ b) | 204 | 1.8 | 75 0 25 | O 74%, S 26%; stretches S–O |
| 1036.2 | 9.7 | A′ (⊥ b) | 167 | 1.5 | 99 0 1 | O 90%; stretches S–O |
| 1138.5 | 8.8 | A″ (∥ b) | 455 | 4.1 | 0 100 0 | O 57%, S 42%; stretches S–O out of phase |
| 1150.6 | 8.7 | A′ (⊥ b) | 38.1 | 0.3 | 64 0 36 | O 77%, S 23%; stretches S–O symmetrically |
| 1317.9 | 7.6 | A″ (∥ b) | 217 | 1.9 | 0 100 0 | O 57%, S 43%; stretches S–O out of phase |
| 1325.2 | 7.5 | A′ (⊥ b) | 307 | 2.8 | 62 0 38 | O 56%, S 44%; stretches S–O out of phase |
| 2408.3 | 4.2 | A′ (⊥ b) | 0.374 | 0.0 | 2 0 98 | N 100%; stretches N–N |
| 2408.6 | 4.2 | A′ (⊥ b) | 0.415 | 0.0 | 7 0 93 | N 100%; stretches N–N |

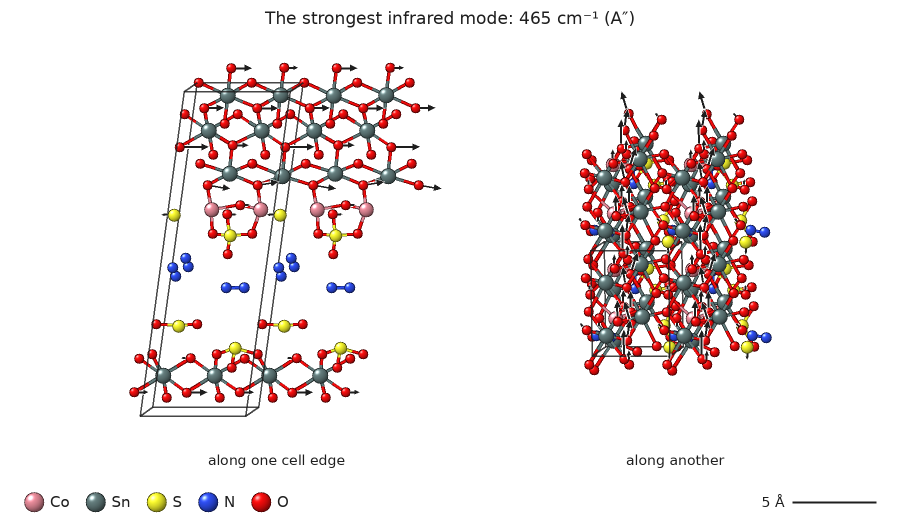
The strongest infrared mode of polymorph S6 of CoSn4S2N2O12, at 465 cm⁻¹ (A″). Its kinetic energy and motion: O 85%; stretches Sn–O. The arrows give the atoms' displacements, much enlarged and seen along two edges of the cell. Those under 15% of the largest are left out.

## The spectrum

A line's oscillator tensor is S(αβ) = 4π(e²/4πε₀) p(α) p(β)/V, with e²/4πε₀ = 14.400 eV Å and V = 590.01 Å³, times 521.47² to put it in cm⁻². With ε∞, from the permittivity's run, in the last row:

| cm⁻¹ | S xx | yy | zz | yz | xz | xy |
| --- | --- | --- | --- | --- | --- | --- |
| 33.2 | 0 | 80 | 0 | 0 | 0 | 0 |
| 36.4 | 21 | 0 | 3 | 0 | 8 | 0 |
| 43.3 | 0 | 82 | 0 | 0 | 0 | 0 |
| 46.6 | 0 | 0 | 683 | 0 | 9 | 0 |
| 51.1 | 0 | 40 | 0 | 0 | 0 | 0 |
| 51.3 | 182 | 0 | 441 | 0 | -283 | 0 |
| 59.6 | 0 | 46 | 0 | 0 | 0 | 0 |
| 60.1 | 72 | 0 | 204 | 0 | -121 | 0 |
| 69.1 | 0 | 437 | 0 | 0 | 0 | 0 |
| 69.8 | 37 | 0 | 1 | 0 | -6 | 0 |
| 71.6 | 0 | 453 | 0 | 0 | 0 | 0 |
| 75.3 | 19 | 0 | 260 | 0 | 70 | 0 |
| 78.1 | 0 | 5 | 0 | 0 | 0 | 0 |
| 82.6 | 1 | 0 | 0 | 0 | 0 | 0 |
| 84.3 | 0 | 284 | 0 | 0 | 0 | 0 |
| 90.5 | 0 | 95 | 0 | 0 | 0 | 0 |
| 95.0 | 0 | 0 | 658 | 0 | -10 | 0 |
| 100.8 | 9 | 0 | 1771 | -1 | 127 | 0 |
| 102.3 | 0 | 4 | 0 | 0 | 0 | 0 |
| 107.9 | 259 | 0 | 599 | 0 | -394 | 0 |
| 113.9 | 0 | 494 | 0 | 0 | 0 | 0 |
| 114.6 | 0 | 19 | 0 | 0 | 0 | 0 |
| 120.9 | 108 | 0 | 268 | 0 | -170 | 0 |
| 123.5 | 169 | 0 | 792 | 0 | 366 | 0 |
| 127.3 | 0 | 14 | 0 | 0 | 0 | 0 |
| 127.8 | 24 | 0 | 724 | 0 | 131 | 0 |
| 130.1 | 234 | 0 | 367 | 0 | -293 | 0 |
| 134.9 | 0 | 676 | 0 | 0 | 0 | 0 |
| 135.6 | 10 | 0 | 49 | 0 | 23 | 0 |
| 142.3 | 0 | 336 | 0 | 0 | 0 | 0 |
| 146.8 | 890 | 0 | 38 | 0 | -183 | 0 |
| 156.9 | 0 | 553 | 0 | 0 | 0 | 0 |
| 158.7 | 0 | 4924 | 0 | 2 | 0 | 0 |
| 163.5 | 613 | 0 | 303 | 0 | 431 | 0 |
| 164.7 | 0 | 103 | 0 | 0 | 0 | 0 |
| 169.0 | 0 | 1773 | 0 | 1 | 0 | 0 |
| 170.8 | 265 | 0 | 79 | 0 | 144 | 0 |
| 176.4 | 1500 | 0 | 755 | 0 | -1064 | 0 |
| 179.0 | 0 | 1129 | 0 | 0 | 0 | 0 |
| 187.7 | 1986 | 0 | 24068 | -9 | -6913 | 3 |
| 198.8 | 6787 | 0 | 454 | 0 | 1755 | -1 |
| 217.0 | 19227 | 0 | 4105 | -2 | 8884 | -4 |
| 219.9 | 1530 | 0 | 444 | 0 | -824 | 0 |
| 233.1 | 0 | 784 | 0 | 0 | 0 | 0 |
| 238.9 | 17372 | 0 | 28 | 0 | -692 | 0 |
| 242.7 | 74025 | 0 | 101 | 0 | 2729 | -3 |
| 247.8 | 5087 | 0 | 193 | 0 | -991 | 0 |
| 249.4 | 0 | 247 | 0 | 0 | 0 | 0 |
| 249.6 | 2952 | 0 | 76 | 0 | 473 | 0 |
| 251.3 | 54405 | 0 | 1377 | 0 | -8654 | 2 |
| 253.9 | 0 | 3960 | 0 | 2 | 0 | 0 |
| 257.7 | 0 | 286 | 0 | 0 | 0 | 0 |
| 260.7 | 28 | 0 | 83 | 0 | -48 | 0 |
| 262.6 | 0 | 1926 | 0 | 1 | 0 | 0 |
| 266.3 | 0 | 84 | 0 | 0 | 0 | 0 |
| 266.4 | 21363 | 0 | 188 | 0 | -2002 | 0 |
| 268.1 | 8742 | 0 | 36 | 0 | -563 | 0 |
| 272.5 | 665 | 0 | 83 | 0 | -234 | 0 |
| 272.9 | 0 | 1489 | 0 | 1 | 0 | 0 |
| 275.4 | 5250 | 0 | 249 | 0 | -1144 | 0 |
| 300.8 | 253 | 0 | 1577 | -1 | -632 | 0 |
| 303.0 | 100 | 0 | 2 | 0 | -13 | 0 |
| 313.7 | 0 | 288 | 0 | 0 | 0 | 0 |
| 317.6 | 1248 | 0 | 16059 | -6 | -4477 | 2 |
| 318.7 | 15196 | 0 | 4488 | -2 | -8259 | 3 |
| 330.4 | 9564 | 0 | 1841 | -1 | 4196 | -2 |
| 333.1 | 0 | 1241 | 0 | 0 | 0 | 0 |
| 341.3 | 3394 | 0 | 15197 | -6 | 7182 | -3 |
| 355.9 | 2685 | 0 | 314 | 0 | -918 | 0 |
| 357.0 | 0 | 39 | 0 | 0 | 0 | 0 |
| 367.4 | 9666 | 0 | 36 | 0 | 587 | -1 |
| 380.3 | 4189 | 0 | 7 | 0 | -166 | 0 |
| 401.9 | 0 | 31278 | 0 | 12 | 0 | 1 |
| 421.1 | 0 | 69055 | 0 | 27 | 0 | 2 |
| 451.4 | 0 | 80072 | 0 | 32 | 0 | 3 |
| 459.7 | 0 | 1990 | 0 | 1 | 0 | 0 |
| 464.6 | 183 | 0 | 923 | 0 | -411 | 0 |
| 465.1 | 0 | 228636 | 0 | 91 | 0 | 7 |
| 480.8 | 0 | 3655 | 0 | 1 | 0 | 0 |
| 488.8 | 0 | 63469 | 0 | 25 | 0 | 2 |
| 498.6 | 5793 | 0 | 428 | 0 | -1574 | 0 |
| 501.2 | 66 | 0 | 65 | 0 | 65 | 0 |
| 506.7 | 0 | 17188 | 0 | 7 | 0 | 1 |
| 516.6 | 0 | 1491 | 0 | 1 | 0 | 0 |
| 520.0 | 397 | 0 | 2720 | -1 | 1039 | 0 |
| 522.3 | 14744 | 0 | 3101 | -1 | 6761 | -3 |
| 529.4 | 0 | 2735 | 0 | 1 | 0 | 0 |
| 530.7 | 4129 | 0 | 10152 | -4 | -6474 | 2 |
| 548.4 | 0 | 18277 | 0 | 7 | 0 | 1 |
| 555.9 | 1835 | 0 | 306 | 0 | 749 | 0 |
| 559.3 | 0 | 1763 | 0 | 1 | 0 | 0 |
| 560.8 | 38239 | 0 | 4875 | -1 | -13654 | 4 |
| 564.6 | 0 | 0 | 0 | 0 | 0 | 0 |
| 580.9 | 12608 | 0 | 40909 | -15 | -22711 | 9 |
| 582.8 | 46 | 0 | 3041 | -1 | 374 | 0 |
| 588.3 | 588 | 0 | 4679 | -2 | 1659 | -1 |
| 592.0 | 0 | 14865 | 0 | 6 | 0 | 0 |
| 593.7 | 121151 | 0 | 3693 | -1 | -21152 | 4 |
| 611.0 | 57502 | 0 | 323 | 0 | -4311 | 0 |
| 611.7 | 19709 | 0 | 42072 | -18 | 28796 | -12 |
| 615.7 | 0 | 7091 | 0 | 3 | 0 | 0 |
| 619.2 | 0 | 21339 | 0 | 8 | 0 | 1 |
| 620.8 | 606 | 0 | 5474 | -2 | -1821 | 1 |
| 639.8 | 48457 | 0 | 599 | 0 | -5389 | 1 |
| 641.4 | 0 | 3963 | 0 | 2 | 0 | 0 |
| 675.4 | 37556 | 0 | 88466 | -37 | 57640 | -24 |
| 693.8 | 318 | 0 | 2957 | -1 | -969 | 0 |
| 704.1 | 1629 | 0 | 32707 | -13 | 7299 | -3 |
| 704.8 | 0 | 2593 | 0 | 1 | 0 | 0 |
| 709.6 | 19 | 0 | 158 | 0 | 55 | 0 |
| 714.1 | 0 | 5 | 0 | 0 | 0 | 0 |
| 744.9 | 11690 | 0 | 20534 | -8 | -15493 | 6 |
| 768.0 | 387 | 0 | 1057 | 0 | -640 | 0 |
| 776.3 | 1550 | 0 | 18 | 0 | 168 | 0 |
| 968.3 | 0 | 82918 | 0 | 33 | 0 | 3 |
| 985.6 | 26145 | 0 | 8708 | -4 | 15089 | -7 |
| 1036.2 | 28323 | 0 | 217 | 0 | 2480 | -2 |
| 1138.5 | 0 | 77802 | 0 | 31 | 0 | 2 |
| 1150.6 | 4149 | 0 | 2375 | -1 | 3139 | -1 |
| 1317.9 | 0 | 37117 | 0 | 15 | 0 | 1 |
| 1325.2 | 32788 | 0 | 19756 | -7 | -25451 | 9 |
| 2408.3 | 1 | 0 | 63 | 0 | 8 | 0 |
| 2408.6 | 5 | 0 | 66 | 0 | 18 | 0 |
| ε∞ | 3.260 | 3.540 | 2.820 | 0.000 | -0.017 | 0.000 |

Each line is a damped oscillator, which adds S/(ω₀² − ω² − iγω) to ε∞. A harmonic calculation gives no γ, so for drawing and tabulating the curves it is set to 3 cm⁻¹ plus 2% of ω₀, which is a setting and not a result. The peaks' heights rest on that, and their areas don't. With the complex index N = √ε, the reflectivity at normal incidence is |(N − 1)/(N + 1)|² and the absorption coefficient is 4πω Im N, with ω in cm⁻¹. Where a line is strong enough for its longitudinal frequency to lie well above it compared with the damping, the real part of the permittivity along its polarisation is negative over much of the range between the two, so light of that polarisation is strongly reflected there (a reststrahlen band), with a peak reflectivity that depends on the assumed damping. The permittivity has off-diagonal entries, which mix the polarisations, so these curves from its diagonal are approximate.

| cm⁻¹ | ε xx (real, imaginary) | ε yy (real, imaginary) | ε zz (real, imaginary) | Reflectivity along x, y, z (%) | Mean absorption (cm⁻¹) |
| --- | --- | --- | --- | --- | --- |
| 40 | 8.98, 0.09 | 7.40, 0.21 | 6.99, 0.41 | 25.0 21.4 20.4 | 21.8 |
| 80 | 9.17, 0.09 | 6.85, 0.37 | 5.39, 0.30 | 25.3 20.0 15.9 | 50.7 |
| 120 | 10.30, 0.44 | 7.16, 0.26 | 5.71, 1.17 | 27.6 20.8 17.4 | 180 |
| 160 | 12.19, 0.71 | 5.38, 4.86 | 6.62, 0.51 | 30.8 24.3 19.5 | 783 |
| 200 | 14.42, 5.73 | 6.53, 0.15 | -0.24, 1.80 | 36.2 19.1 22.7 | 1494 |
| 240 | 31.63, 40.11 | 7.69, 0.41 | 3.08, 0.37 | 60.4 22.1 7.7 | 3313 |
| 280 | -8.41, 3.62 | 6.91, 0.40 | 4.12, 0.30 | 78.5 20.2 11.6 | 3649 |
| 320 | -0.17, 6.06 | 8.58, 0.31 | 1.73, 6.04 | 34.6 24.1 29.0 | 4458 |
| 360 | 1.60, 1.74 | 10.63, 0.51 | 1.49, 0.48 | 8.9 28.2 1.9 | 1347 |
| 400 | 1.77, 0.32 | 16.79, 7.93 | 2.93, 0.10 | 2.3 39.9 6.9 | 1827 |
| 440 | 3.43, 0.20 | 16.83, 7.10 | 3.56, 0.09 | 9.0 39.4 9.4 | 1704 |
| 480 | 4.95, 0.37 | -8.60, 10.97 | 4.09, 0.16 | 14.5 64.1 11.5 | 6996 |
| 520 | 6.55, 2.62 | -4.60, 2.09 | 5.22, 1.38 | 21.4 72.9 16.3 | 6534 |
| 560 | 7.68, 6.10 | -1.61, 1.39 | 5.66, 1.51 | 29.3 50.9 17.7 | 6362 |
| 600 | -0.54, 11.26 | 0.32, 1.48 | 3.72, 2.67 | 45.2 13.5 15.6 | 9692 |
| 640 | -1.54, 5.95 | -0.04, 0.88 | 2.76, 1.04 | 40.4 18.5 7.8 | 7907 |
| 680 | -1.87, 3.02 | 1.17, 0.18 | -0.58, 6.54 | 42.5 0.3 37.2 | 10307 |
| 720 | 0.39, 0.41 | 1.68, 0.14 | -0.09, 1.13 | 6.3 1.7 19.4 | 3424 |
| 760 | 0.74, 0.40 | 2.17, 0.07 | 0.40, 0.61 | 1.7 3.7 7.0 | 2082 |
| 800 | 1.42, 0.12 | 2.51, 0.06 | 1.33, 0.12 | 0.8 5.1 0.6 | 409 |
| 840 | 1.86, 0.07 | 2.81, 0.06 | 1.74, 0.06 | 2.4 6.4 1.9 | 240 |
| 880 | 2.17, 0.06 | 3.14, 0.09 | 1.99, 0.04 | 3.7 7.8 2.9 | 225 |
| 920 | 2.47, 0.08 | 3.66, 0.22 | 2.17, 0.04 | 4.9 9.9 3.6 | 368 |
| 960 | 2.92, 0.24 | 4.79, 2.50 | 2.36, 0.08 | 6.9 17.3 4.5 | 2627 |
| 1000 | 2.20, 0.58 | 1.91, 0.46 | 2.11, 0.17 | 4.5 3.1 3.5 | 1741 |
| 1040 | 1.96, 1.11 | 2.70, 0.15 | 2.29, 0.04 | 5.7 6.0 4.2 | 1914 |
| 1080 | 2.20, 0.11 | 3.19, 0.17 | 2.39, 0.02 | 3.8 8.0 4.6 | 423 |
| 1120 | 2.47, 0.07 | 4.04, 0.91 | 2.47, 0.03 | 5.0 11.9 4.9 | 1187 |
| 1160 | 2.50, 0.12 | 1.75, 0.72 | 2.45, 0.06 | 5.1 3.5 4.9 | 1589 |
| 1200 | 2.64, 0.04 | 2.49, 0.14 | 2.52, 0.02 | 5.7 5.1 5.2 | 311 |
| 1240 | 2.77, 0.04 | 2.82, 0.09 | 2.59, 0.02 | 6.2 6.4 5.4 | 232 |
| 1280 | 2.94, 0.09 | 3.11, 0.16 | 2.68, 0.05 | 6.9 7.7 5.8 | 472 |
| 1320 | 3.00, 0.76 | 2.74, 0.96 | 2.71, 0.45 | 8.0 7.5 6.3 | 3538 |
| 1360 | 2.48, 0.14 | 2.65, 0.12 | 2.39, 0.08 | 5.0 5.7 4.6 | 601 |
| 1400 | 2.66, 0.04 | 2.84, 0.04 | 2.50, 0.02 | 5.7 6.5 5.1 | 182 |
| 1440 | 2.74, 0.02 | 2.94, 0.02 | 2.55, 0.01 | 6.1 6.9 5.3 | 97.4 |
| 1480 | 2.80, 0.01 | 3.01, 0.02 | 2.58, 0.01 | 6.3 7.2 5.4 | 65.4 |
| 1520 | 2.84, 0.01 | 3.06, 0.01 | 2.60, 0.01 | 6.5 7.4 5.5 | 49.3 |
| 1560 | 2.87, 0.01 | 3.10, 0.01 | 2.62, 0.00 | 6.6 7.6 5.6 | 39.7 |
| 1600 | 2.90, 0.01 | 3.13, 0.01 | 2.63, 0.00 | 6.8 7.7 5.6 | 33.2 |
| 1640 | 2.92, 0.00 | 3.16, 0.01 | 2.64, 0.00 | 6.9 7.8 5.7 | 28.6 |
| 1680 | 2.94, 0.00 | 3.18, 0.01 | 2.65, 0.00 | 6.9 7.9 5.7 | 25.2 |
| 1720 | 2.96, 0.00 | 3.21, 0.00 | 2.66, 0.00 | 7.0 8.0 5.8 | 22.5 |
| 1760 | 2.98, 0.00 | 3.23, 0.00 | 2.67, 0.00 | 7.1 8.1 5.8 | 20.3 |
| 1800 | 2.99, 0.00 | 3.24, 0.00 | 2.68, 0.00 | 7.2 8.2 5.8 | 18.5 |
| 1840 | 3.01, 0.00 | 3.26, 0.00 | 2.69, 0.00 | 7.2 8.2 5.9 | 16.9 |
| 1880 | 3.02, 0.00 | 3.27, 0.00 | 2.70, 0.00 | 7.3 8.3 5.9 | 15.6 |
| 1920 | 3.03, 0.00 | 3.29, 0.00 | 2.70, 0.00 | 7.3 8.4 5.9 | 14.5 |
| 1960 | 3.04, 0.00 | 3.30, 0.00 | 2.71, 0.00 | 7.4 8.4 6.0 | 13.5 |
| 2000 | 3.05, 0.00 | 3.31, 0.00 | 2.71, 0.00 | 7.4 8.4 6.0 | 12.6 |
| 2040 | 3.06, 0.00 | 3.32, 0.00 | 2.72, 0.00 | 7.4 8.5 6.0 | 11.9 |
| 2080 | 3.07, 0.00 | 3.33, 0.00 | 2.72, 0.00 | 7.5 8.5 6.0 | 11.2 |
| 2120 | 3.08, 0.00 | 3.34, 0.00 | 2.73, 0.00 | 7.5 8.6 6.0 | 10.6 |
| 2160 | 3.09, 0.00 | 3.35, 0.00 | 2.73, 0.00 | 7.5 8.6 6.0 | 10.00 |
| 2200 | 3.09, 0.00 | 3.36, 0.00 | 2.73, 0.00 | 7.6 8.6 6.1 | 9.49 |
| 2240 | 3.10, 0.00 | 3.36, 0.00 | 2.74, 0.00 | 7.6 8.7 6.1 | 9.04 |
| 2280 | 3.11, 0.00 | 3.37, 0.00 | 2.74, 0.00 | 7.6 8.7 6.1 | 8.66 |
| 2320 | 3.11, 0.00 | 3.38, 0.00 | 2.74, 0.00 | 7.6 8.7 6.1 | 8.39 |
| 2360 | 3.12, 0.00 | 3.38, 0.00 | 2.75, 0.00 | 7.7 8.7 6.1 | 8.48 |
| 2400 | 3.12, 0.00 | 3.39, 0.00 | 2.75, 0.00 | 7.7 8.8 6.1 | 10.4 |
| 2440 | 3.13, 0.00 | 3.39, 0.00 | 2.75, 0.00 | 7.7 8.8 6.1 | 8.44 |
| 2480 | 3.13, 0.00 | 3.40, 0.00 | 2.75, 0.00 | 7.7 8.8 6.1 | 7.20 |
| 2520 | 3.14, 0.00 | 3.40, 0.00 | 2.76, 0.00 | 7.7 8.8 6.2 | 6.71 |
| 2560 | 3.14, 0.00 | 3.41, 0.00 | 2.76, 0.00 | 7.8 8.8 6.2 | 6.38 |
| 2600 | 3.14, 0.00 | 3.41, 0.00 | 2.76, 0.00 | 7.8 8.9 6.2 | 6.10 |
| 2640 | 3.15, 0.00 | 3.42, 0.00 | 2.76, 0.00 | 7.8 8.9 6.2 | 5.85 |
| 2680 | 3.15, 0.00 | 3.42, 0.00 | 2.76, 0.00 | 7.8 8.9 6.2 | 5.63 |
| 2720 | 3.15, 0.00 | 3.43, 0.00 | 2.77, 0.00 | 7.8 8.9 6.2 | 5.42 |
| 2760 | 3.16, 0.00 | 3.43, 0.00 | 2.77, 0.00 | 7.8 8.9 6.2 | 5.22 |
| 2800 | 3.16, 0.00 | 3.43, 0.00 | 2.77, 0.00 | 7.8 8.9 6.2 | 5.04 |

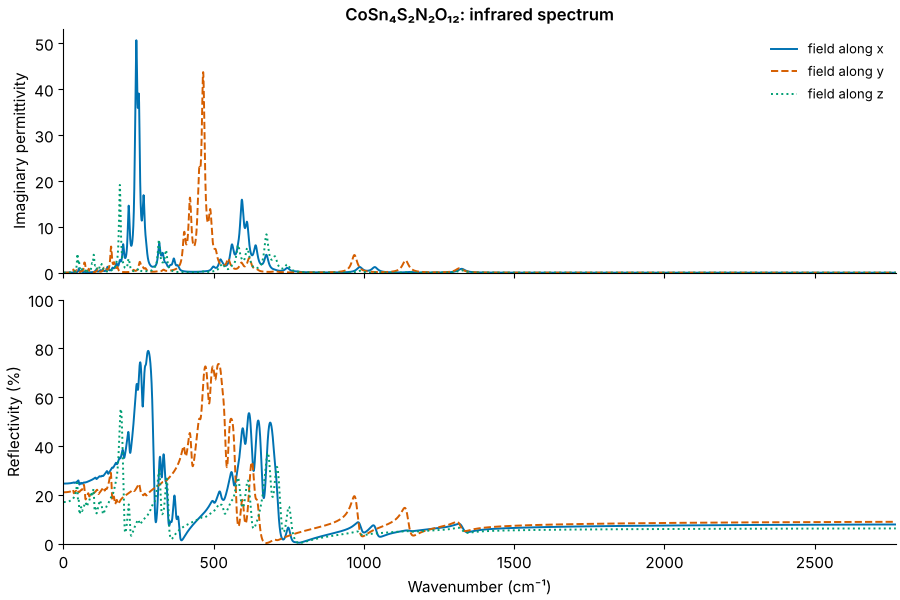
The imaginary permittivity (top) and the reflectivity at normal incidence (bottom) of polymorph S6 of CoSn4S2N2O12, for light polarised along each Cartesian axis. Each line has an assumed width of 3 cm⁻¹ plus 2% of its frequency.

Without damping, the widest bands of negative permittivity are 276–300 cm⁻¹ along x; 507–528 cm⁻¹ along y; 704–723 cm⁻¹ along z. The widest bands were found on a grid that stops at some weak modes' narrow breaks and steps over others; with no break under 0.5 cm⁻¹ ending one, the widest is 675–702 cm⁻¹ along x; only bands with an end that moves by over 3% are named, and only for this polymorph.

## Error bars

The whole strength is 11160 ± 1 km/mol per formula unit. Worked out again, it changes by 0.8 with the field's response from the other k-mesh.

The error bars are numerical, and rounded up. They leave out the functional's own error, which is usually the larger, and all effects of temperature.

## Limits

Widths are assumed. Overtones, combinations, free carriers and the shifts that a powder's grains cause are left out.
